# The orderings of K3RbV8Ag3AuO24 on framework F4

The nominal charges in K3RbV8Ag3AuO24 are K +1, Rb +1, V +5, Ag +1, Au +1 and O -2. This lists ways in which its elements can be arranged on one framework, each relaxed, atoms and cell together. These energies come from a learned interatomic potential, not from DFT, and are for static structures at zero pressure.

Framework F4 was taken from state S2660. In its cell of 40 atoms, K, Rb, Ag and Au share sites, which gives 1120 arrangements. With the shared sites taken as alike it has space group P1, and 1 symmetry operations map the cell on itself. Symmetry leaves 1120 distinct ones, and all were relaxed. In 140 the atoms left the framework as they relaxed.

The mean cell, in Å and degrees: a 6.621, b 8.383, c 10.229, α 90.8, β 90.8, γ 90.0
Its other atoms, in fractional coordinates:
V 0.248 0.258 0.215
V 0.755 0.816 0.709
V 0.249 0.789 0.216
V 0.748 0.753 0.206
V 0.257 0.749 0.723
V 0.751 0.241 0.715
V 0.746 0.289 0.219
V 0.249 0.316 0.704
O 0.748 0.703 0.052
O 0.975 0.719 0.753
O 0.493 0.722 0.273
O 0.507 0.220 0.279
O 0.245 0.776 0.058
O 0.258 0.774 0.566
O 0.542 0.714 0.754
O 0.747 0.945 0.204
O 0.989 0.217 0.273
O 0.752 0.419 0.773
O 0.750 0.256 0.556
O 0.752 0.481 0.259
O 0.750 0.827 0.547
O 0.249 0.981 0.253
O 0.752 0.008 0.773
O 0.037 0.215 0.752
O 0.246 0.451 0.226
O 0.247 0.222 0.058
O 0.255 0.508 0.771
O 0.465 0.214 0.747
O 0.739 0.277 0.060
O 0.243 0.331 0.542
O 0.263 0.923 0.790
O 0.006 0.724 0.275
The shared sites:
1 0.016 0.527 0.454
2 0.470 0.028 0.469
3 0.007 0.519 0.962
4 0.000 0.023 0.966
5 0.502 0.505 0.961
6 0.513 0.531 0.468
7 0.504 0.011 0.971
8 0.974 0.019 0.448

Each line gives the elements on the shared sites in that order, the space group before relaxing if it isn't P1, the number of arrangements that symmetry makes the same as this one, the relaxed volume in Å³/atom, and the energy in meV per atom above the lowest state of K3RbV8Ag3AuO24 that the search found. These are the 100 lowest of the 1120, in no order.

K K Ag Ag Ag K Au Rb, ×1, 13.87, +45.2
Au Ag K K K Rb Ag Ag, ×1, 13.84, +49.5
Au Ag K Ag Ag Rb K K, ×1, 14.58, +49.8
Au Ag K Rb K Ag K Ag, ×1, 13.97, +49.3
K Ag Rb Ag K Au K Ag, ×1, 13.94, +49.6
Ag Rb Au K Ag Ag K K, ×1, 13.63, +47.4
K K Rb Au Ag Ag K Ag, ×1, 14.70, +49.4
Rb K K Au Ag Ag K Ag, ×1, 14.68, +49.5
Au Rb Ag K Ag Ag K K, ×1, 13.62, +48.7
Rb Ag K Ag K Au K Ag, ×1, 13.84, +49.5
Ag K Ag K Ag Au K Rb, ×1, 13.62, +48.7
Ag Au K Ag Ag K K Rb, ×1, 14.57, +49.8
Ag Rb K K Ag Ag K Au, ×1, 13.88, +49.5
K Ag Ag Rb K Au Ag K, ×1, 14.60, +49.9
Ag Ag Au K Rb K Ag K, ×1, 14.70, +49.9
K Rb Ag K Ag Ag K Au, ×1, 14.16, +49.4
K K Rb Ag Ag K Au Ag, ×1, 14.60, +49.9, left the framework
Ag Au Ag K Ag K K Rb, ×1, 14.15, +49.4
Rb Ag K Ag K K Au Ag, ×1, 13.63, +47.6
K Rb K Ag Ag Ag K Au, ×1, 14.64, +49.5
Ag Au Ag Rb K K K Ag, ×1, 14.03, +49.6
Rb K K Ag Ag Au K Ag, ×1, 14.63, +49.5
Ag Ag Rb K K Au K Ag, ×1, 13.99, +48.0
Rb Au Ag Ag K K Ag K, ×1, 13.89, +48.6
K Ag K Ag Rb K Ag Au, ×1, 13.63, +47.4
Ag Ag K K Rb Au K Ag, ×1, 14.00, +47.8
Ag Ag Rb K K Ag K Au, ×1, 13.97, +49.3
Rb K K Ag Ag Ag K Au, ×1, 14.63, +50.0
Ag Au K K K Ag Rb Ag, ×1, 14.00, +47.8
Rb Ag K Ag Ag Au K K, ×1, 14.63, +49.7
Rb Ag K Ag K K Ag Au, ×1, 13.68, +49.0
K Ag Rb Ag K K Ag Au, ×1, 13.65, +48.4
Ag Ag Ag Rb K K Au K, ×1, 14.71, +49.9
Au Ag K K Rb Ag Ag K, ×1, 14.04, +49.6
K Au K Ag Ag Ag K Rb, ×1, 14.56, +49.3
K Au K Ag K Rb Ag Ag, ×1, 13.63, +49.3
Ag Rb Ag K Ag K K Au, ×1, 14.09, +49.9
Ag K Ag Rb Ag Au K K, ×1, 13.62, +47.4
K Rb K Ag Ag Au K Ag, ×1, 14.63, +50.0
K K K Ag Au Ag Rb Ag, ×1, 14.71, +49.4
K Au Ag K Ag Ag K Rb, ×1, 14.07, +49.9
Ag Au K Ag Ag Rb K K, ×1, 14.51, +49.4
Ag Au K Rb K Ag K Ag, ×1, 14.00, +48.1
K Ag Rb Ag Ag K Au K, ×1, 14.56, +48.5, left the framework
Au K K Ag Ag K Rb Ag, ×1, 14.59, +49.9
Ag Rb K Ag Ag K K Au, ×1, 14.61, +49.7
Au K K Ag Ag Rb K Ag, ×1, 14.56, +49.3
Ag Ag Ag K K Rb Au K, ×1, 14.66, +49.5
K Ag K Ag Rb Au K Ag, ×1, 13.89, +48.6
K Ag K K Ag Ag Rb Au, ×1, 14.04, +49.6
Ag K Ag K Ag Au Rb K, ×1, 13.66, +48.4
Au Ag K Ag Ag K K Rb, ×1, 14.52, +49.3
K Rb Ag K K Ag Ag Au, ×1, 14.57, +49.8
K Au Ag Ag K K Ag Rb, ×1, 13.91, +49.1
K Ag K Ag K Rb Ag Au, ×1, 13.62, +48.6
Ag Au Ag K K Ag K Rb, ×1, 13.85, +49.5
Au Ag K K Rb Ag K Ag, ×1, 13.99, +48.0
K K Rb Ag Au Ag K Ag, ×1, 14.70, +49.9
Ag K K Rb Ag Ag K Au, ×1, 13.89, +48.6
Au Ag K Ag K Rb Ag K, ×1, 14.14, +49.4
Ag Ag K K K Ag Rb Au, ×1, 13.99, +48.0
Au K Ag Rb Ag Ag K K, ×1, 13.66, +48.4
Rb Au K Ag K K Ag Ag, ×1, 13.60, +48.7
K Au Rb Ag K K Ag Ag, ×1, 13.62, +47.4
Ag Ag Au Rb K K Ag K, ×1, 14.69, +49.4
Rb K Ag K K Au Ag Ag, ×1, 14.57, +49.8
Au Ag Ag K K Rb Ag K, ×1, 14.63, +49.5
Rb K K Ag K Au Ag Ag, ×1, 14.16, +49.4
Ag K K K Ag Ag Rb Au, ×1, 13.93, +49.6
Ag Ag K Rb K Ag K Au, ×1, 14.00, +47.8
Au K Ag K Ag Ag Rb K, ×1, 13.64, +47.4
Ag Au Ag K K K Ag Rb, ×1, 14.63, +49.5
Au Ag K K Rb K Ag Ag, ×1, 13.93, +49.6
Ag Au Ag Rb K Ag K K, ×1, 13.94, +49.6
Ag Rb Ag K Ag Au K K, ×1, 13.64, +49.3
Ag Rb Ag K K K Ag Au, ×1, 14.54, +49.3
Ag Ag Ag K Rb K Au K, ×1, 14.70, +49.4
K Ag K Au K Rb Ag Ag, ×1, 13.63, +47.5
Au Ag Rb K K K Ag Ag, ×1, 13.89, +48.6
Rb Ag K Ag K Au Ag K, ×1, 14.08, +49.9
Au Ag Ag K K K Ag Rb, ×1, 14.63, +50.0
Ag Ag Au K K K Ag Rb, ×1, 14.64, +49.7
K K K Au Ag Ag Rb Ag, ×1, 14.71, +49.9
Ag K Ag K Rb K Ag Au, ×1, 14.59, +49.9
Au K Ag K Ag Ag K Rb, ×1, 13.67, +49.1
Au K Ag K K Rb Ag Ag, ×1, 14.61, +49.7
Ag K Rb Ag K Au K Ag, ×1, 14.04, +49.6
Ag Ag K K K Au Rb Ag, ×1, 13.97, +49.3
K Rb K Ag Au Ag K Ag, ×1, 14.66, +49.6
Ag Au Ag K K Ag Rb K, ×1, 13.90, +48.6
Rb Ag Ag K K Au Ag K, ×1, 14.54, +49.3
Ag Au K K Rb Ag K Ag, ×1, 13.97, +49.3
K Ag K Ag K Rb Au Ag, ×1, 13.64, +48.4
Au K K Ag K Rb Ag Ag, ×1, 14.09, +49.9
Rb K Ag K K Ag Ag Au, ×1, 14.52, +49.3
K Au Rb Ag Ag Ag K K, ×1, 14.59, +49.9
K Au K Ag Rb K Ag Ag, ×1, 13.65, +48.4
K Rb Ag K K Au Ag Ag, ×1, 14.52, +49.3
K Au Ag K K Ag Ag Rb, ×1, 14.62, +49.7
Au Ag Rb K K Ag K Ag, ×1, 14.01, +47.8

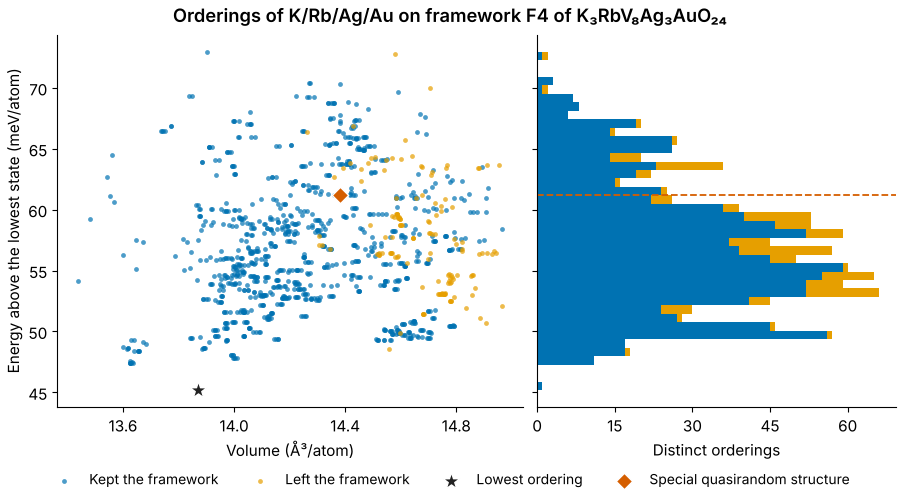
The 1,120 distinct orderings of K/Rb/Ag/Au in the 40-atom cell of framework F4 lie from +45.2 to +73.0 meV/atom once relaxed. The special quasirandom structure lies at +61.2. The mean over all arrangements is +56.9. In 140 the atoms left the framework.
